# Local structure and the atoms' vibrations: CaNi5Sn3, polymorph S1

CaNi5Sn3 is treated as an alloy, with no charges.

The phonons here are calculated in the learned interatomic potential that was used for the structure search.

Total scattering and X-ray absorption fine structure see distances between atoms, blurred by vibration. Neighbours tend to move together, so the blur is less than their separate motions would give. For two atoms joined by the unit vector d, the mean square relative displacement is σ² = d·U₁·d + d·U₂·d − 2⟨(d·u₁)(d·u₂)⟩, where U is an atom's own mean square displacement and the last term is summed over all the phonons with their phases.

## Polymorph S1

The phonons are the learned potential's, from a supercell of 2520 atoms and a mesh of 14×8×8 wave vectors. Distances are those of its static structure, with no thermal expansion.

### Near contacts

Each row is a set of contacts that symmetry makes equal, in the first shell of its two elements. Two elements are listed if their shortest distance is within 1.25 times the larger of their nearest-neighbour distances. A shell ends at the widest gap in their distances that begins within 1.35 times the shortest. σ² is in Å². The last column is the share of the two atoms' separate motion at 300 K that their moving together removes.

| Pair | Length (Å) | In the primitive cell | σ² at 20 K | σ² at 100 K | σ² at 200 K | σ² at 300 K | σ² at 450 K | σ² at 600 K | Correlation |
| --- | --- | --- | --- | --- | --- | --- | --- | --- | --- |
| Ca–Ni | 3.028 | 6 | 0.0041 | 0.0050 | 0.0078 | 0.0111 | 0.0161 | 0.0213 | 28% |
| Ca–Ni | 3.311 | 12 | 0.0046 | 0.0062 | 0.0102 | 0.0147 | 0.0215 | 0.0285 | 12% |
| Ca–Sn | 3.346 | 12 | 0.0036 | 0.0047 | 0.0076 | 0.0108 | 0.0158 | 0.0209 | 34% |
| Ca–Sn | 3.691 | 6 | 0.0039 | 0.0057 | 0.0095 | 0.0137 | 0.0202 | 0.0268 | 18% |
| Ni–Ni | 2.563 | 12 | 0.0029 | 0.0036 | 0.0054 | 0.0076 | 0.0110 | 0.0145 | 37% |
| Ni–Ni | 2.611 | 3 | 0.0034 | 0.0043 | 0.0069 | 0.0097 | 0.0142 | 0.0188 | 29% |
| Ni–Ni | 2.644 | 6 | 0.0036 | 0.0046 | 0.0073 | 0.0103 | 0.0151 | 0.0200 | 37% |
| Ni–Ni | 2.677 | 3 | 0.0031 | 0.0041 | 0.0064 | 0.0091 | 0.0133 | 0.0176 | 24% |
| Ni–Sn | 2.530 | 12 | 0.0020 | 0.0024 | 0.0034 | 0.0048 | 0.0069 | 0.0090 | 60% |
| Ni–Sn | 2.551 | 6 | 0.0020 | 0.0024 | 0.0035 | 0.0048 | 0.0070 | 0.0092 | 57% |
| Ni–Sn | 2.581 | 6 | 0.0023 | 0.0028 | 0.0042 | 0.0059 | 0.0086 | 0.0113 | 53% |
| Ni–Sn | 2.598 | 6 | 0.0024 | 0.0029 | 0.0045 | 0.0063 | 0.0091 | 0.0120 | 48% |
| Ni–Sn | 2.616 | 6 | 0.0024 | 0.0029 | 0.0045 | 0.0064 | 0.0093 | 0.0122 | 49% |
| Ni–Sn | 2.824 | 6 | 0.0037 | 0.0058 | 0.0102 | 0.0149 | 0.0221 | 0.0293 | 24% |

Where a shell is narrow, a measurement sees its thermal σ² and the static variance of its lengths added together. By kind, and split at any gap of over 0.2 Å, these are:

| Pair | Contacts in the primitive cell | Mean length (Å) | Static variance (Å²) | Thermal σ² at 20 K (Å²) | At 300 K | Range of lengths (Å) | Range of σ² at 300 K |
| --- | --- | --- | --- | --- | --- | --- | --- |
| Ca–Ni from 3.03 Å | 6 | 3.028 | 0.0000 | 0.0041 | 0.0111 | 3.028 to 3.028 | 0.0111 to 0.0111 |
| Ca–Ni from 3.31 Å | 12 | 3.311 | 0.0000 | 0.0046 | 0.0147 | 3.311 to 3.311 | 0.0147 to 0.0147 |
| Ca–Sn from 3.35 Å | 12 | 3.346 | 0.0000 | 0.0036 | 0.0108 | 3.346 to 3.346 | 0.0108 to 0.0108 |
| Ca–Sn from 3.69 Å | 6 | 3.691 | 0.0000 | 0.0039 | 0.0137 | 3.691 to 3.691 | 0.0137 to 0.0137 |
| Ni–Ni | 24 | 2.603 | 0.0019 | 0.0032 | 0.0087 | 2.563 to 2.677 | 0.0076 to 0.0103 |
| Ni–Sn from 2.53 Å | 36 | 2.568 | 0.0011 | 0.0022 | 0.0055 | 2.530 to 2.616 | 0.0048 to 0.0064 |
| Ni–Sn from 2.82 Å | 6 | 2.824 | 0.0000 | 0.0037 | 0.0149 | 2.824 to 2.824 | 0.0149 to 0.0149 |

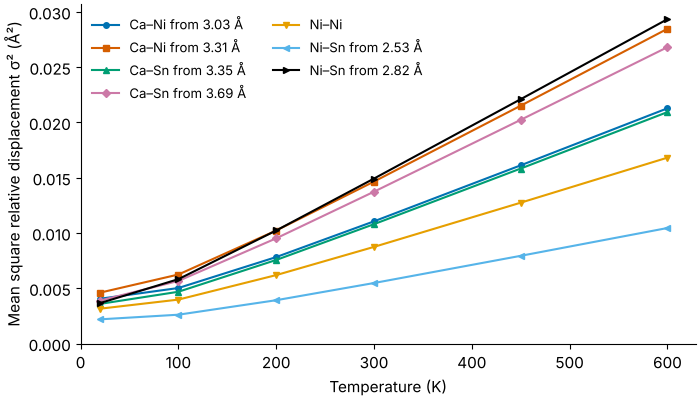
The mean σ² of each kind of near contact in S1. A stiff bond has a small value that rises slowly.

### Pair distribution

Every pair within 13.5 Å adds a Gaussian of variance σ² at its distance. With ρᵢⱼ(r) the pairs of two elements per Å and per atom, each counted from both of its atoms, ρ the atoms per Å³ and w an element's weight, G(r) = Σ wᵢ·wⱼ·ρᵢⱼ(r)/(⟨w⟩²·r) − 4πr·ρ. Here ρ = 1/16.436. For X-rays w is taken as the atomic number, and for neutrons it is the natural element's scattering length in pymatgen's table. At 300 K, in 1/Å²:

| r (Å) | X-rays | neutrons |
| --- | --- | --- |
| 1.20 | −0.92 | −0.92 |
| 1.30 | −0.99 | −0.99 |
| 1.40 | −1.07 | −1.07 |
| 1.50 | −1.15 | −1.15 |
| 1.60 | −1.22 | −1.22 |
| 1.70 | −1.30 | −1.30 |
| 1.80 | −1.38 | −1.38 |
| 1.90 | −1.45 | −1.45 |
| 2.00 | −1.53 | −1.53 |
| 2.10 | −1.61 | −1.61 |
| 2.20 | −1.68 | −1.68 |
| 2.30 | −1.71 | −1.69 |
| 2.40 | −0.43 | −0.15 |
| 2.50 | 6.76 | 7.58 |
| 2.60 | 8.81 | 10.51 |
| 2.70 | 2.32 | 3.74 |
| 2.80 | −0.60 | −0.25 |
| 2.90 | −1.23 | −1.23 |
| 3.00 | −1.51 | −1.42 |
| 3.10 | −1.40 | −1.51 |
| 3.20 | −0.28 | −1.11 |
| 3.30 | 1.32 | −0.42 |
| 3.40 | 0.93 | −0.66 |
| 3.50 | −0.92 | −1.35 |
| 3.60 | −1.65 | −1.45 |
| 3.70 | −1.45 | −1.41 |
| 3.80 | −1.12 | −1.40 |
| 3.90 | −1.41 | −1.73 |
| 4.00 | −2.09 | −2.26 |
| 4.10 | −1.72 | −1.83 |
| 4.20 | −0.64 | −0.76 |
| 4.30 | 0.13 | −0.25 |
| 4.40 | 3.18 | 2.12 |
| 4.50 | 4.25 | 4.01 |
| 4.60 | 0.54 | 1.25 |
| 4.70 | −1.71 | −1.37 |
| 4.80 | −0.26 | −0.12 |
| 4.90 | 2.83 | 3.53 |
| 5.00 | 2.83 | 4.37 |
| 5.10 | 0.70 | 2.23 |
| 5.20 | 0.12 | 0.85 |
| 5.30 | −0.46 | −0.67 |
| 5.40 | −1.38 | −2.01 |
| 5.50 | −1.93 | −2.45 |
| 5.60 | −2.19 | −2.19 |
| 5.70 | −2.10 | −1.27 |
| 5.80 | −1.77 | −0.71 |
| 5.90 | −1.53 | −1.30 |
| 6.00 | −0.44 | −1.40 |
| 6.10 | 1.05 | −0.47 |
| 6.20 | 0.54 | −0.49 |
| 6.30 | −1.08 | −1.51 |
| 6.40 | −0.85 | −1.17 |
| 6.50 | 0.76 | 0.35 |
| 6.60 | 2.42 | 2.09 |
| 6.70 | 4.31 | 4.60 |
| 6.80 | 5.05 | 5.93 |
| 6.90 | 2.89 | 3.66 |
| 7.00 | −0.51 | −0.33 |
| 7.10 | −1.96 | −2.28 |
| 7.20 | −2.33 | −2.71 |
| 7.30 | −2.51 | −2.82 |
| 7.40 | −1.79 | −2.12 |
| 7.50 | −1.68 | −1.95 |
| 7.60 | −1.97 | −2.58 |
| 7.70 | −0.85 | −1.53 |
| 7.80 | 0.29 | 0.33 |
| 7.90 | 0.60 | 1.52 |
| 8.00 | 1.24 | 2.64 |

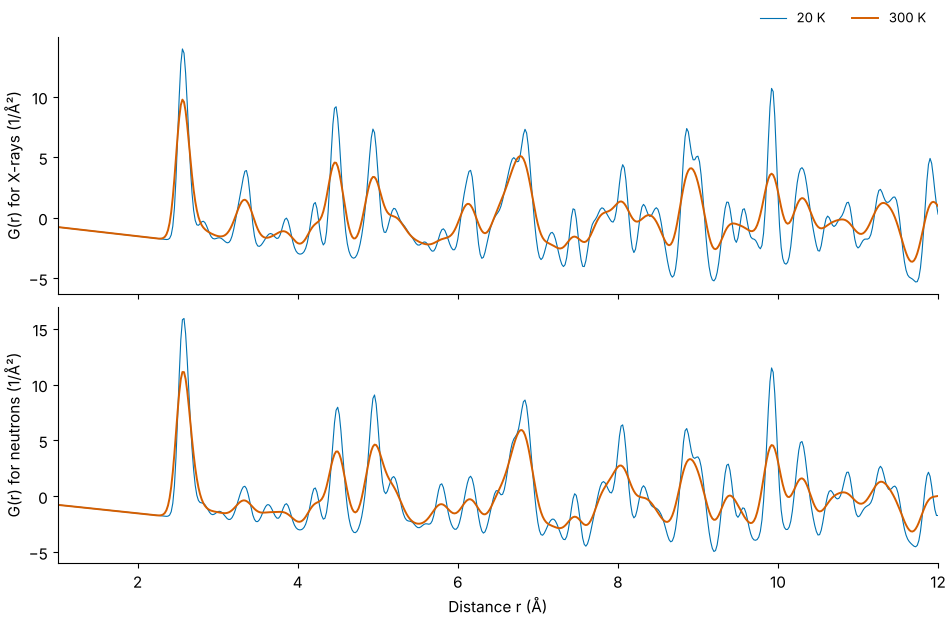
The reduced pair distribution function of S1 at 20 and 300 K, weighted for X-rays and for neutrons. The peaks' widths come from harmonic vibration alone, with no instrument's blur.

### Kinetic energies and isotopes

An atom's kinetic energy K is half of its share of every mode's energy, and its mean force constant is its mass times its mean square angular frequency. K exceeds the classical 3kT/2 by an amount that, when hot, goes as the force constant over the mass, so among one element's sites the stiffest draws the heavy isotopes most. Modes too soft to count elsewhere are given their classical energy here. For a nominal isotope one unit heavier than the element's mean mass m, whether or not it has one, ln β = (K/kT − 3/2)/(m + 1), to first order in the mass. For the first site below at 300 K that is (40.842/25.852 − 1.5)/(40.08 + 1) = 1.94×10⁻³. Between two phases at equilibrium the difference of their 1000 ln β is the vibrational part of the fractionation, per thousand. In the heaviest elements the nucleus's size matters more.

| Element | Atoms | Nearest neighbour (Å) | K at 20 K (meV) | K at 300 K | K at 600 K | Force constant (N/m) | 1000 ln β at 300 K | At 600 K |
| --- | --- | --- | --- | --- | --- | --- | --- | --- |
| Ca | 2 | 3.028 | 15.335 | 40.842 | 78.597 | 66 | 1.94 | 0.49 |
| Ni | 6 | 2.530 | 16.935 | 41.445 | 78.908 | 126 | 1.73 | 0.44 |
| Ni | 3 | 2.563 | 16.733 | 41.326 | 78.846 | 120 | 1.65 | 0.42 |
| Ni | 1 | 2.644 | 12.431 | 40.214 | 78.280 | 68 | 0.93 | 0.23 |
| Sn | 3 | 2.530 | 12.580 | 40.458 | 78.407 | 161 | 0.54 | 0.14 |
| Sn | 3 | 2.551 | 12.170 | 40.280 | 78.315 | 143 | 0.49 | 0.12 |

## Limits

The motion is harmonic, so the peaks are symmetric. These values have no error bar of their own.
